# The electronic properties of each polymorph of Sr2HSN

The nominal charges in Sr2HSN are Sr +2, H +1, S -2 and N -3. A search with a learned interatomic potential found its low states, of which a few were chosen to stand for the rest. The states were relaxed in DFT (VASP 6.6.1, r²SCAN+rVV10, PAW, a cutoff of 600 eV, no spin-orbit coupling and no U), keeping their symmetry. They were picked by the potential's energies, as the lowest states of the close polymorphs and of some unlike ones, so some low states are left out. The relaxations used a coarser k-mesh than the final energies and bands. A structure is given by its space group, its conventional cell in Å and degrees, and one atom of each site, with its Wyckoff position and fractional coordinates. Wave vectors and meshes refer to the primitive cell that was calculated, which isn't always the one printed. An atom's neighbours are those within 1.2 times the distance of its nearest, with each distance scaled by the two atoms' covalent radii, and any within the sum of those radii.

The states, with their space group (at a looser tolerance than in the listed structures), their energy in meV per atom above the lowest in DFT and in the learned potential, their volume in Å³/atom, and their r²SCAN+rVV10 gap in eV:
S3 (an ordered state), Pmn21: 0.0, 0.0, 19.28, 2.89 (4.40 in the hybrid)
S1 (an ordered state), Pnma: 0.0, 0.0, 19.26, 2.89 (4.41 in the hybrid)
S4 (an ordered state), Pmn21: +0.1, 0.0, 19.28, 2.88 (4.39 in the hybrid)
S2 (an ordered state), Pmn21: +0.1, 0.0, 19.25, 2.89 (4.40 in the hybrid)
S5 (an ordered state), Pm: +1.0, +0.7, 19.33, 2.83 (4.35 in the hybrid)
S6 (an ordered state), P21/m: +1.3, +0.9, 19.35, 2.82 (4.34 in the hybrid)
S7 (an ordered state), Pm: +1.4, +0.9, 19.35, 2.81 (4.33 in the hybrid)
S8 (an ordered state), Pm: +1.7, +1.3, 19.33, 2.77 (4.30 in the hybrid)
S14 (an ordered state), Pm: +3.0, +2.9, 19.34, 2.84 (4.36 in the hybrid)
S11 (an ordered state), P21/m: +3.6, +2.4, 19.41, 2.64 (4.15 in the hybrid)
S28 (an ordered state), Pm: +6.0, +5.3, 19.43, 2.64 (4.19 in the hybrid)
S48 (an ordered state), Pm: +6.9, +6.5, 19.42, 2.69 (4.24 in the hybrid)
S74 (an ordered state), P1: +7.9, +7.5, 19.45, 2.83 (4.36 in the hybrid)
S87 (an ordered state), P21/m: +8.2, +8.0, 19.34, 2.49 (4.02 in the hybrid)
S114 (an ordered state), P1: +9.7, +9.2, 19.59, 2.76 (4.27 in the hybrid)
S139 (an ordered state), P21/c: +10.3, +10.0, 19.56, 2.70 (4.21 in the hybrid)
S153 (an ordered state), P21/c: +10.8, +10.4, 19.57, 2.68 (4.21 in the hybrid)
S265 (an ordered state), P1: +14.7, +13.9, 19.69, 2.85 (4.42 in the hybrid)
S324 (an ordered state), P1: +16.1, +16.2, 19.52, 2.71 (4.26 in the hybrid)
S375 (an ordered state), P21/c: +17.6, +18.4, 19.25, 2.48 (4.08 in the hybrid)
S368 (an ordered state), P1: +18.8, +18.1, 19.47, 2.65 (4.18 in the hybrid)
S432 (an ordered state), R-3m: +21.9, +21.5, 18.94, 2.46 (3.95 in the hybrid)
The hybrid's share of exact exchange is 1/ε∞. For S5, S14, S28, S48, S74, S87, S114, S368, S375, S2, S139, S11, S6, S7 and S8 it was taken from another low structure's ε∞. Any other ordering takes its framework's.

The polymorphs in DFT, with the static energy of the lowest state calculated for each, in meV per atom above the lowest of all and then against the competing mixture:
S3: 0.0, +9.9
S1: 0.0, +10.0
S4: +0.1, +10.0
S2: +0.1, +10.0
S5: +1.0, +10.9
S6: +1.3, +11.3
S7: +1.4, +11.3
S8: +1.7, +11.7
S14: +3.0, +13.0
S11: +3.6, +13.5
S28: +6.0, +15.9
S48: +6.9, +16.9
S74: +7.9, +17.9
S87: +8.2, +18.1
S114: +9.7, +19.7
S139: +10.3, +20.2
S153: +10.8, +20.7
S265: +14.7, +24.6
S324: +16.1, +26.0
S375: +17.6, +27.6
S368: +18.8, +28.7
S432: +21.9, +31.9
In static DFT Sr2HSN lies 9.9 meV/atom above SrS and SrHN, which are DFT's lowest mixture of the solids that the potential put in a mixture at any temperature. With the potential's free energies shifted by DFT, the lowest polymorph with DFT and its free energy above the products in meV per atom are S4 at +9.7 at 100 K, S4 at +10.5 at 300 K, S4 at +11.2 at 450 K, S4 at +11.8 at 600 K and S153 at +8.6 at 900 K. On that basis, at 100, 300, 450, 600 and 900 K Sr2HSN is unstable, and would split into SrHN and SrS.

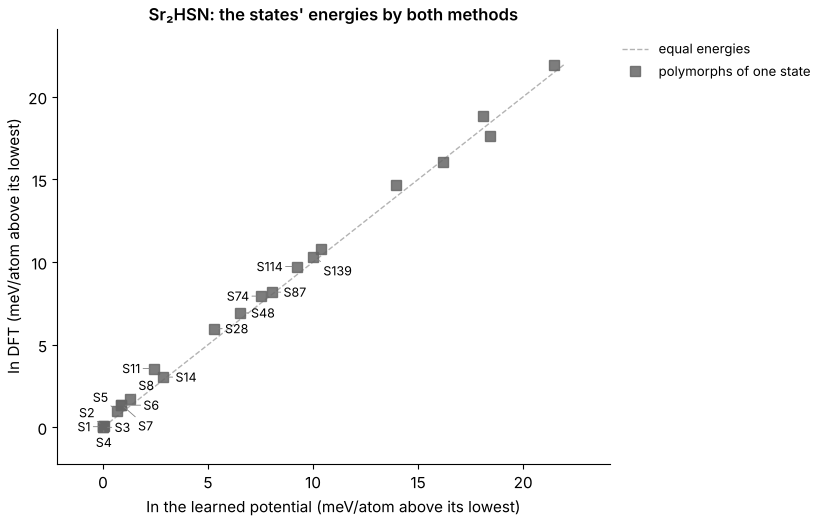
The static energies of the 22 states relaxed in r²SCAN+rVV10 against the learned potential's, by polymorph. DFT puts S3 lowest, and the potential's lowest of these, S1, 0.0 meV/atom above it. After a common shift the two differ by 0.4 meV/atom, as a root mean square.

## Each polymorph's properties

The polymorphs' properties are for static structures, with no thermal expansion and no shift of the gap by vibrations.

Polymorph S3, which is taken as one ordered structure:
volume: 19.28 Å³/atom
r²SCAN+rVV10 gap: 2.885 eV
r²SCAN+rVV10 direct gap: 2.885 eV
gap in the hybrid: 4.402 eV
mean inverse hole mass: 1.07 per electron mass
mean inverse electron mass: 2.26 per electron mass
framework's ε∞: 4.27

Polymorph S1, which is taken as one ordered structure:
volume: 19.26 Å³/atom
r²SCAN+rVV10 gap: 2.888 eV
r²SCAN+rVV10 direct gap: 2.888 eV
gap in the hybrid: 4.409 eV
mean inverse hole mass: 1.24 per electron mass
mean inverse electron mass: 2.27 per electron mass
framework's ε∞: 4.28

Polymorph S4, which is taken as one ordered structure:
volume: 19.28 Å³/atom
r²SCAN+rVV10 gap: 2.881 eV
r²SCAN+rVV10 direct gap: 2.881 eV
gap in the hybrid: 4.393 eV
mean inverse hole mass: 1.30 per electron mass
mean inverse electron mass: 2.25 per electron mass
framework's ε∞: 4.28

Polymorph S2, which is taken as one ordered structure:
volume: 19.25 Å³/atom
r²SCAN+rVV10 gap: 2.887 eV
r²SCAN+rVV10 direct gap: 2.887 eV
gap in the hybrid: 4.404 eV
mean inverse hole mass: 0.94 per electron mass
mean inverse electron mass: 2.27 per electron mass

Polymorph S5, which is taken as one ordered structure:
volume: 19.33 Å³/atom
r²SCAN+rVV10 gap: 2.828 eV
r²SCAN+rVV10 direct gap: 2.828 eV
gap in the hybrid: 4.348 eV
mean inverse hole mass: 1.12 per electron mass
mean inverse electron mass: 2.25 per electron mass

Polymorph S6, which is taken as one ordered structure:
volume: 19.35 Å³/atom
r²SCAN+rVV10 gap: 2.820 eV
r²SCAN+rVV10 direct gap: 2.820 eV
gap in the hybrid: 4.340 eV
mean inverse hole mass: 1.27 per electron mass
mean inverse electron mass: 2.26 per electron mass

Polymorph S7, which is taken as one ordered structure:
volume: 19.35 Å³/atom
r²SCAN+rVV10 gap: 2.815 eV
r²SCAN+rVV10 direct gap: 2.815 eV
gap in the hybrid: 4.335 eV
mean inverse hole mass: 1.27 per electron mass
mean inverse electron mass: 2.25 per electron mass

Polymorph S8, which is taken as one ordered structure:
volume: 19.33 Å³/atom
r²SCAN+rVV10 gap: 2.775 eV
r²SCAN+rVV10 direct gap: 2.775 eV
gap in the hybrid: 4.295 eV
mean inverse hole mass: 1.45 per electron mass
mean inverse electron mass: 2.28 per electron mass

Polymorph S14, which is taken as one ordered structure:
volume: 19.34 Å³/atom
r²SCAN+rVV10 gap: 2.842 eV
r²SCAN+rVV10 direct gap: 2.842 eV
gap in the hybrid: 4.359 eV
mean inverse hole mass: 1.36 per electron mass
mean inverse electron mass: 1.96 per electron mass

Polymorph S11, which is taken as one ordered structure:
volume: 19.41 Å³/atom
r²SCAN+rVV10 gap: 2.636 eV
r²SCAN+rVV10 direct gap: 2.710 eV
gap in the hybrid: 4.152 eV
mean inverse hole mass: 1.62 per electron mass
mean inverse electron mass: 1.74 per electron mass

Polymorph S28, which is taken as one ordered structure:
volume: 19.43 Å³/atom
r²SCAN+rVV10 gap: 2.644 eV
r²SCAN+rVV10 direct gap: 2.644 eV
gap in the hybrid: 4.194 eV
mean inverse hole mass: 0.66 per electron mass
mean inverse electron mass: 1.46 per electron mass

Polymorph S48, which is taken as one ordered structure:
volume: 19.42 Å³/atom
r²SCAN+rVV10 gap: 2.692 eV
r²SCAN+rVV10 direct gap: 2.692 eV
gap in the hybrid: 4.243 eV
mean inverse hole mass: 0.67 per electron mass
mean inverse electron mass: 1.94 per electron mass

Polymorph S74, which is taken as one ordered structure:
volume: 19.45 Å³/atom
r²SCAN+rVV10 gap: 2.830 eV
r²SCAN+rVV10 direct gap: 2.830 eV
gap in the hybrid: 4.358 eV
mean inverse hole mass: 0.72 per electron mass
mean inverse electron mass: 1.52 per electron mass

Polymorph S87, which is taken as one ordered structure:
volume: 19.34 Å³/atom
r²SCAN+rVV10 gap: 2.491 eV
r²SCAN+rVV10 direct gap: 2.579 eV
gap in the hybrid: 4.016 eV
mean inverse hole mass: 1.45 per electron mass
mean inverse electron mass: 1.87 per electron mass

Polymorph S114, which is taken as one ordered structure:
volume: 19.59 Å³/atom
r²SCAN+rVV10 gap: 2.757 eV
r²SCAN+rVV10 direct gap: 2.757 eV
gap in the hybrid: 4.274 eV
mean inverse hole mass: 1.42 per electron mass
mean inverse electron mass: 1.28 per electron mass

Polymorph S139, which is taken as one ordered structure:
volume: 19.56 Å³/atom
r²SCAN+rVV10 gap: 2.698 eV
r²SCAN+rVV10 direct gap: 2.698 eV
gap in the hybrid: 4.214 eV
mean inverse hole mass: 1.49 per electron mass
mean inverse electron mass: 1.42 per electron mass

Polymorph S153, which is taken as one ordered structure:
volume: 19.57 Å³/atom
r²SCAN+rVV10 gap: 2.678 eV
r²SCAN+rVV10 direct gap: 2.678 eV
gap in the hybrid: 4.210 eV
mean inverse hole mass: 1.50 per electron mass
mean inverse electron mass: 2.03 per electron mass
framework's ε∞: 4.22

Polymorph S265, which is taken as one ordered structure:
volume: 19.69 Å³/atom
r²SCAN+rVV10 gap: 2.854 eV
r²SCAN+rVV10 direct gap: 2.854 eV
gap in the hybrid: 4.421 eV
mean inverse hole mass: 0.79 per electron mass
mean inverse electron mass: 1.68 per electron mass
framework's ε∞: 4.20

Polymorph S324, which is taken as one ordered structure:
volume: 19.52 Å³/atom
r²SCAN+rVV10 gap: 2.711 eV
r²SCAN+rVV10 direct gap: 2.910 eV
gap in the hybrid: 4.258 eV
mean inverse hole mass: 1.28 per electron mass
mean inverse electron mass: 2.09 per electron mass
framework's ε∞: 4.27

Polymorph S375, which is taken as one ordered structure:
volume: 19.25 Å³/atom
r²SCAN+rVV10 gap: 2.483 eV
r²SCAN+rVV10 direct gap: 2.483 eV
gap in the hybrid: 4.075 eV
mean inverse hole mass: 1.08 per electron mass
mean inverse electron mass: 1.61 per electron mass

Polymorph S368, which is taken as one ordered structure:
volume: 19.47 Å³/atom
r²SCAN+rVV10 gap: 2.649 eV
r²SCAN+rVV10 direct gap: 2.649 eV
gap in the hybrid: 4.183 eV
mean inverse hole mass: 0.99 per electron mass
mean inverse electron mass: 1.88 per electron mass

Polymorph S432, which is taken as one ordered structure:
volume: 18.94 Å³/atom
r²SCAN+rVV10 gap: 2.461 eV
r²SCAN+rVV10 direct gap: 2.790 eV
gap in the hybrid: 3.948 eV
mean inverse hole mass: 1.71 per electron mass
mean inverse electron mass: 2.26 per electron mass
framework's ε∞: 4.34

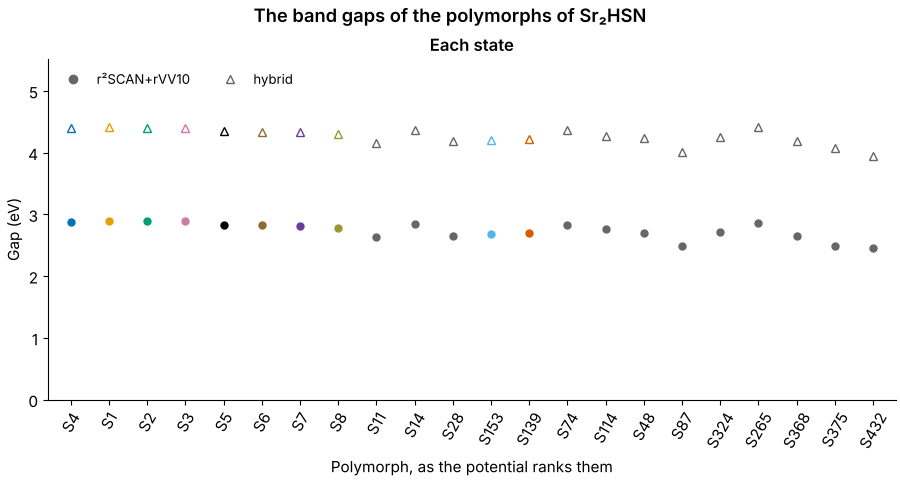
The gaps of each polymorph's states that have DFT, with the hybrid's as triangles; in r²SCAN+rVV10 S4 has 2.88 eV.

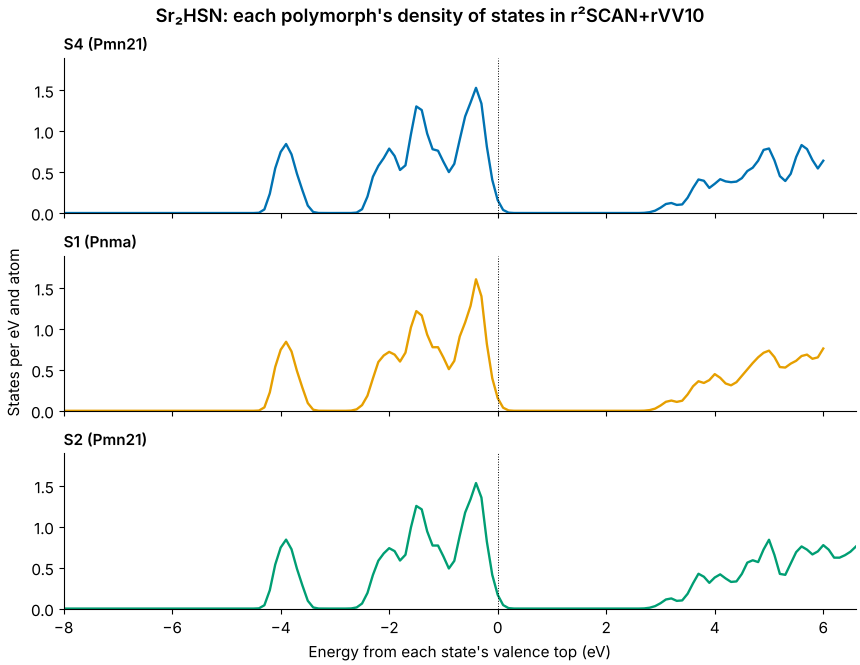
The density of states of S4, S1 and S2, the lowest 3 polymorphs in the potential at 300 K that have DFT. Each state's valence top is put at 0, and each is smeared by 0.1 eV.
